# Inelastic neutron scattering: K4CrIr2O8, polymorph S1

The nominal charges in K4CrIr2O8 are K +1, Cr +4, Ir +4 and O -2.

The phonons here are calculated in the learned interatomic potential that was used for the structure search.

A neutron that creates a phonon loses that phonon's energy, so the scattering at each momentum transfer Q maps the spectrum. For one mode of angular frequency ω and eigenvector e, the strength is |Σ b·exp(−Q·U·Q/2)·(Q·e)/√m|²·(n + 1)·ħ/(2ω). Σ runs over the primitive cell's N atoms, b is the natural element's coherent scattering length in pymatgen's table, U the atom's mean square displacement, m its mass and n the mode's occupation. The dynamical matrix is taken at Q with the atoms' positions in its phases, so e already holds the phase factor through which the atoms interfere. S(Q, E) is the sum of the strengths in an energy bin, averaged over the directions of Q, and divided by N and by the bin's width. Modes under 0.1 THz are left out.

## Polymorph S1

The phonons are the learned potential's, from a supercell of 2280 atoms. In each of 40 shells of Q, 0.25 1/Å thick, 100 vectors were drawn at random. The table gives S(Q, E) in thousandths of fm² per meV and atom, averaged over ranges of Q in 1/Å. Empty rows are skipped. Below the optical modes the scattering comes from few of the vectors, and is the least sure. Warming fills the low modes, but its thermal factor also weakens every one-phonon line, so the warm spectrum can lie under the cold one at high energies.

| Energy (meV) | 20 K, Q 0 to 2 | 20 K, Q 2 to 4 | 20 K, Q 4 to 6 | 20 K, Q 6 to 8 | 20 K, Q 8 to 10 | 300 K, Q 2 to 10 |
| --- | --- | --- | --- | --- | --- | --- |
| 0.0 to 2.6 | 3.3 | 17.2 | 43.6 | 67.8 | 155.4 | 319.5 |
| 2.6 to 5.2 | 7.6 | 49.2 | 140.4 | 254.7 | 334.6 | 603.8 |
| 5.2 to 7.9 | 4.9 | 31.9 | 92.4 | 160.8 | 238.6 | 274.4 |
| 7.9 to 10.5 | 4.7 | 35.6 | 99.3 | 169.0 | 243.1 | 196.1 |
| 10.5 to 13.1 | 3.3 | 28.8 | 77.5 | 124.5 | 182.0 | 123.2 |
| 13.1 to 15.7 | 2.7 | 23.7 | 60.8 | 108.3 | 148.9 | 86.9 |
| 15.7 to 18.4 | 2.5 | 27.5 | 68.2 | 117.3 | 161.1 | 82.2 |
| 18.4 to 21.0 | 3.7 | 27.9 | 69.7 | 122.6 | 174.7 | 80.5 |
| 21.0 to 23.6 | 3.3 | 21.2 | 53.6 | 95.3 | 131.2 | 55.5 |
| 23.6 to 26.2 | 1.7 | 12.8 | 35.2 | 59.5 | 84.1 | 34.3 |
| 26.2 to 28.9 | 0.4 | 3.1 | 8.6 | 12.1 | 16.8 | 7.1 |
| 28.9 to 31.5 | 0.9 | 6.7 | 14.7 | 29.0 | 40.8 | 15.6 |
| 31.5 to 34.1 | 1.2 | 9.5 | 24.8 | 43.0 | 61.0 | 21.8 |
| 34.1 to 36.7 | 0.3 | 2.4 | 5.8 | 11.1 | 15.1 | 5.8 |
| 36.7 to 39.4 | 0.4 | 4.2 | 8.0 | 14.9 | 20.6 | 6.6 |
| 39.4 to 42.0 | 0.6 | 4.1 | 9.0 | 16.1 | 24.4 | 7.0 |
| 42.0 to 44.6 | 0.7 | 4.1 | 10.7 | 17.7 | 25.7 | 6.8 |
| 44.6 to 47.2 | 1.9 | 10.4 | 24.7 | 45.1 | 61.8 | 17.1 |
| 47.2 to 49.9 | 1.2 | 7.3 | 18.7 | 32.8 | 47.5 | 13.0 |
| 49.9 to 52.5 | 1.6 | 8.2 | 22.0 | 36.2 | 53.3 | 14.6 |
| 52.5 to 55.1 | 0.0 | 1.5 | 5.3 | 8.1 | 12.7 | 4.6 |
| 55.1 to 57.7 | 0.2 | 3.9 | 10.8 | 18.6 | 28.1 | 9.9 |
| 57.7 to 60.4 | 0.9 | 8.4 | 20.3 | 37.5 | 54.4 | 19.2 |
| 60.4 to 63.0 | 0.1 | 0.9 | 2.8 | 4.4 | 8.5 | 2.6 |
| 63.0 to 65.6 | 0.1 | 1.6 | 3.2 | 6.5 | 8.1 | 3.1 |
| 65.6 to 68.2 | 0.2 | 1.6 | 4.7 | 5.8 | 9.6 | 3.5 |
| 68.2 to 70.9 | 0.7 | 2.6 | 7.2 | 11.1 | 18.7 | 6.2 |
| 70.9 to 73.5 | 0.9 | 3.3 | 9.4 | 16.9 | 25.6 | 8.5 |
| 73.5 to 76.1 | 0.3 | 1.6 | 4.0 | 6.9 | 11.0 | 3.6 |
| 76.1 to 78.7 | 0.9 | 4.1 | 10.2 | 17.8 | 25.3 | 9.2 |
| 84.0 to 86.6 | 0.7 | 4.0 | 9.4 | 17.4 | 26.0 | 8.1 |
| 86.6 to 89.2 | 0.3 | 2.1 | 5.5 | 10.3 | 15.6 | 4.8 |
| 89.2 to 91.9 | 0.2 | 1.1 | 3.7 | 5.0 | 9.2 | 2.7 |
| 91.9 to 94.5 | 0.0 | 0.1 | 0.3 | 0.5 | 0.9 | 0.3 |
| 105.0 to 107.6 | 0.9 | 2.8 | 7.2 | 12.9 | 19.5 | 4.6 |
| 107.6 to 110.2 | 0.2 | 1.3 | 2.5 | 5.3 | 6.9 | 1.8 |
| 110.2 to 112.9 | 0.2 | 2.5 | 4.8 | 10.1 | 13.0 | 3.5 |
| 112.9 to 115.5 | 0.3 | 2.9 | 6.4 | 12.1 | 14.5 | 4.1 |
| 115.5 to 118.1 | 0.1 | 0.7 | 1.3 | 2.9 | 3.9 | 0.9 |

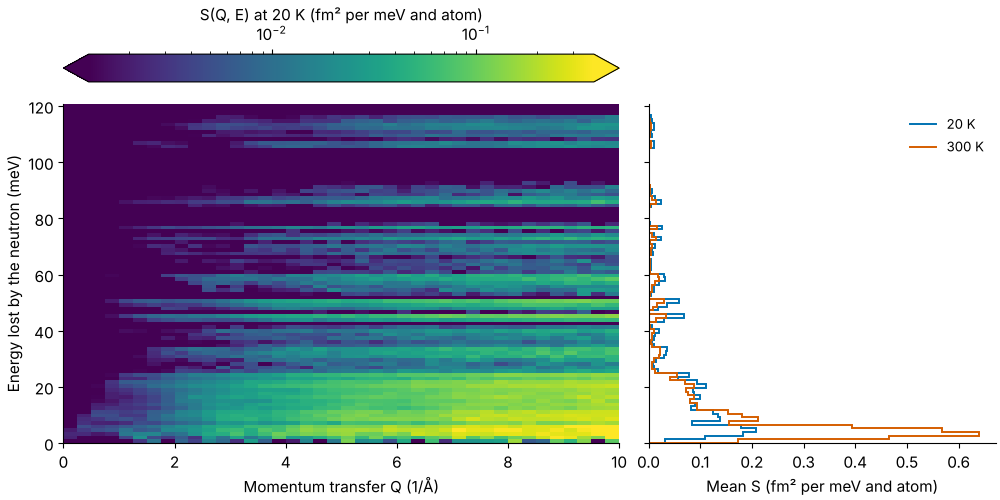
The coherent one-phonon scattering by a powder of S1 at 20 K (left, on a logarithmic scale), and its mean over Q from 2 to 10 1/Å at two temperatures (right). The speckle comes from sampling 100 vectors in each shell of Q.

These are the peaks of the mean spectrum at 20 K. A peak is a bin, 1.31 meV wide, that stands over three combined standard errors above the dip between it and any higher one. The search starts after the first bin that lies wholly above 0.1 THz, and at most the ten highest are listed.

| Energy (meV) | THz | S (fm² per meV and atom) | Standard error of S over ten batches of directions |
| --- | --- | --- | --- |
| 4.6 | 1.11 | 0.2071 | ±0.0080 |
| 8.5 | 2.06 | 0.1390 | ±0.0036 |
| 13.8 | 3.33 | 0.0898 | ±0.0015 |
| 16.4 | 3.97 | 0.0999 | ±0.0019 |
| 20.3 | 4.92 | 0.1110 | ±0.0027 |
| 24.3 | 5.87 | 0.0780 | ±0.0012 |
| 33.5 | 8.09 | 0.0349 | ±0.0012 |
| 45.3 | 10.95 | 0.0695 | ±0.0010 |
| 50.5 | 12.22 | 0.0598 | ±0.0008 |
| 58.4 | 14.12 | 0.0312 | ±0.0019 |

## Limits

As a test, six supercells were drawn from the harmonic phonons' own distribution of displacements, with zero-point motion. This is the rms force that the harmonic constants miss in them, as a share of the whole, at the first of 100, 300 and 600 K where it passes 40%. The test's supercell is smaller than the phonons', and has harmonic constants of its own. A large share need not shift an element's mean frequency much.

| T (K) | All atoms of S1 | O | K | Cr | Ir |
| --- | --- | --- | --- | --- | --- |
| 300 | 25% | 28% | 43% | 20% | 21% |

The bars cover the sampling alone. Incoherent scattering, absorption, scattering by several phonons and the modes' widths are left out, as is which Q and E an instrument can reach. For K in S1 43% of the rms force isn't harmonic at 300 K, so that element's motion is rough from there. No separate long-range electric term is added to the phonons, so the splitting of longitudinal from transverse optical modes is missing at Γ and rough near it. Neutrons are strongly absorbed by natural Ir, and that absorption is left out. The potential has no spins, and magnetic scattering is left out.
